# Absorption with the atoms in motion: Zr2Si3Se9O, polymorph S1

The nominal charges in Zr2Si3Se9O are Zr +4, Si +4, Se -2 and O -2.

## Absorption with the atoms in motion, of Zr2Si3Se9O in polymorph S1

Structure: S1 (Cm), 45 atoms

Displacing a supercell's atoms lets light drive transitions that the static crystal forbids, by momentum or by symmetry, and it shifts and smears the allowed ones. So the independent-particle spectrum of the main supercell of 90 atoms, from the calculation of the gap against temperature, is compared at rest and as displaced for 300 K. Each is VASP's, in r²SCAN+rVV10 at the held density, on a 4×2×2 mesh of 8 distinct wave vectors, with Gaussians of 0.1 eV. It is used up to 4.81 eV, within which the empty bands cover every transition. The density comes from one wave vector and the mesh need not have the crystal's symmetry, so directions that should be alike can differ a little.

### At rest

The least gap on the mesh is 1.0598 eV. VASP printed these diagonal components:

```
  frequency dependent IMAGINARY DIELECTRIC FUNCTION (independent particle, no local field effects) density-density
     E(ev)      X         Y         Z
    0.500000    0.000000    0.000000    0.000000
    0.600000    0.000000    0.000000    0.000000
    0.700000    0.000000    0.000000    0.000000
    0.800000    0.000015    0.000060    0.000016
    0.900000    0.001981    0.006911    0.001302
    1.000000    0.045999    0.165671    0.019712
    1.100000    0.199471    0.973697    0.083843
    1.200000    0.188812    2.326094    0.154897
    1.300000    0.071838    4.338178    0.153617
    1.400000    0.042671    2.699767    0.155202
    1.500000    0.107379    0.509122    0.666731
    1.600000    0.339142    0.998776    1.625772
    1.700000    0.760318    2.518605    2.202365
    1.800000    0.945897    2.992213    2.385188
    1.900000    0.638775    2.118132    1.911183
    2.000000    0.472175    2.023663    1.376058
    2.100000    0.563099    2.193412    1.543365
    2.200000    1.182038    2.393257    2.078782
    2.300000    1.873451    2.713549    3.007729
    2.400000    2.100887    3.313614    4.093460
    2.500000    2.207064    3.077634    4.590989
    2.600000    2.743911    2.351963    5.484449
    2.700000    2.939877    2.060866    6.025856
    2.800000    2.569897    2.585700    5.267513
    2.900000    2.431665    3.174451    4.375564
    3.000000    2.161565    2.682722    3.912477
    3.100000    2.198484    2.560412    4.315176
    3.200000    2.626907    2.967898    5.056898
    3.300000    2.786191    3.483958    4.382584
    3.400000    2.682281    4.155306    4.310266
    3.500000    2.761809    4.030682    3.644511
    3.600000    2.932256    4.438304    3.376320
    3.700000    3.072608    5.667905    3.849096
    3.800000    3.409945    6.909702    4.849442
    3.900000    3.520907    7.659381    5.477151
    4.000000    3.355741    8.008207    5.870269
    4.100000    3.703470    7.758080    6.412575
    4.200000    4.491682    8.386825    7.378596
    4.300000    5.290341    9.570379    8.565408
    4.400000    5.659879   10.935058   10.148137
    4.500000    5.646071   12.105625    9.385956
    4.600000    6.318830   12.715938    8.370179
    4.700000    6.642292   12.250259    8.039168
    4.800000    6.370066   10.930694    8.072419
```

### At 300 K, pattern 1, forward

The least gap on the mesh is 0.8596 eV. VASP printed these diagonal components:

```
  frequency dependent IMAGINARY DIELECTRIC FUNCTION (independent particle, no local field effects) density-density
     E(ev)      X         Y         Z
    0.500000    0.000000    0.000000    0.000000
    0.600000    0.000006    0.000069    0.000022
    0.700000    0.000504    0.005182    0.001771
    0.800000    0.008534    0.060155    0.020128
    0.900000    0.067676    0.309255    0.047170
    1.000000    0.225093    1.384690    0.122724
    1.100000    0.185495    1.937331    0.267176
    1.200000    0.070079    2.968256    0.449146
    1.300000    0.078164    3.807537    0.508994
    1.400000    0.148053    2.135547    0.756538
    1.500000    0.298257    1.159086    1.384565
    1.600000    0.597931    2.008485    1.841901
    1.700000    0.868899    2.467046    2.159819
    1.800000    0.851389    2.031172    1.977103
    1.900000    0.732805    1.820577    1.853138
    2.000000    0.871562    2.214029    1.999821
    2.100000    1.239948    2.477957    2.805743
    2.200000    1.601241    2.689455    3.447737
    2.300000    1.866589    2.827654    4.154467
    2.400000    2.426433    2.822945    5.329478
    2.500000    2.895408    2.733604    6.429642
    2.600000    2.778023    2.720841    6.399772
    2.700000    2.577892    2.904364    5.798007
    2.800000    2.630804    3.016135    5.168229
    2.900000    2.487323    3.062757    4.486405
    3.000000    2.579183    3.053149    4.547101
    3.100000    2.738709    3.158142    4.561879
    3.200000    2.832934    3.665180    4.541799
    3.300000    2.921111    4.141313    4.420178
    3.400000    2.908686    4.617684    4.312968
    3.500000    3.129865    5.182035    4.202367
    3.600000    3.317092    5.752803    4.200506
    3.700000    3.483403    6.929822    4.600602
    3.800000    3.715524    7.947451    5.171101
    3.900000    3.928137    8.335468    5.827708
    4.000000    4.306260    8.738221    6.260428
    4.100000    4.785879    9.106656    6.958052
    4.200000    5.184920    9.545958    7.763326
    4.300000    5.377125   10.577774    8.244812
    4.400000    5.412572   11.553781    8.716022
    4.500000    5.731906   11.866988    9.114960
    4.600000    5.747004   11.673790    8.961347
    4.700000    5.694727   11.088460    8.671735
    4.800000    5.891493   10.895787    8.687014
```

### At 300 K, pattern 1, reversed

The least gap on the mesh is 1.0252 eV. VASP printed these diagonal components:

```
  frequency dependent IMAGINARY DIELECTRIC FUNCTION (independent particle, no local field effects) density-density
     E(ev)      X         Y         Z
    0.500000    0.000000    0.000000    0.000000
    0.600000    0.000000    0.000000    0.000000
    0.700000    0.000000    0.000001    0.000000
    0.800000    0.000073    0.000351    0.000047
    0.900000    0.003973    0.018959    0.003545
    1.000000    0.046895    0.306384    0.047945
    1.100000    0.157173    1.604766    0.151138
    1.200000    0.208119    3.261284    0.194432
    1.300000    0.149687    3.652995    0.163850
    1.400000    0.149592    2.152667    0.461355
    1.500000    0.344967    1.486952    1.168052
    1.600000    0.682705    2.557412    2.115488
    1.700000    0.689106    2.494052    2.570270
    1.800000    0.755562    2.596406    2.296392
    1.900000    0.896562    2.809892    2.043302
    2.000000    1.047835    3.067111    2.216493
    2.100000    1.321245    3.253314    2.265836
    2.200000    1.502648    2.796241    2.503367
    2.300000    1.977385    2.680456    3.310325
    2.400000    2.340702    2.859209    4.305291
    2.500000    2.528988    2.923249    4.849065
    2.600000    2.547268    3.072590    4.629271
    2.700000    2.343826    3.417005    4.161621
    2.800000    2.438052    3.941488    4.046005
    2.900000    2.354072    3.945123    4.346901
    3.000000    2.601389    3.245201    4.536884
    3.100000    3.086075    3.082049    4.651126
    3.200000    3.067306    3.514171    4.954562
    3.300000    2.985661    4.330541    4.805289
    3.400000    3.083355    4.835709    4.834093
    3.500000    3.265099    5.419144    5.103731
    3.600000    3.392066    6.145498    5.544881
    3.700000    3.425917    7.035051    5.571059
    3.800000    3.438710    7.502064    5.592406
    3.900000    3.476023    7.979916    5.862099
    4.000000    3.838030    8.520129    6.074941
    4.100000    4.240286    8.522488    6.657099
    4.200000    4.627555    8.590649    7.572755
    4.300000    5.301449    8.984841    8.154823
    4.400000    5.974252    9.825967    8.192593
    4.500000    6.021999   10.125993    8.050915
    4.600000    6.104829   10.308915    7.970527
    4.700000    6.447326   10.331579    7.725251
    4.800000    6.321987   10.417295    7.508182
```

### At 300 K, pattern 2, forward

The least gap on the mesh is 0.9287 eV. VASP printed these diagonal components:

```
  frequency dependent IMAGINARY DIELECTRIC FUNCTION (independent particle, no local field effects) density-density
     E(ev)      X         Y         Z
    0.500000    0.000000    0.000000    0.000000
    0.600000    0.000000    0.000000    0.000000
    0.700000    0.000036    0.000101    0.000072
    0.800000    0.001654    0.004595    0.003196
    0.900000    0.012247    0.042877    0.021785
    1.000000    0.047052    0.441354    0.045009
    1.100000    0.208933    2.859115    0.143793
    1.200000    0.253525    4.906955    0.271505
    1.300000    0.146971    3.788155    0.374486
    1.400000    0.159961    1.946360    0.557028
    1.500000    0.236978    1.588175    0.989601
    1.600000    0.364768    2.627313    2.010376
    1.700000    0.514377    2.381243    2.460524
    1.800000    0.850800    2.182170    2.165904
    1.900000    1.114469    2.271620    2.173037
    2.000000    1.177588    2.601603    2.195816
    2.100000    1.143279    2.604399    2.296267
    2.200000    1.606027    2.991599    2.694304
    2.300000    1.951677    2.784536    3.418740
    2.400000    2.111607    2.648568    4.022017
    2.500000    2.182626    2.472321    4.514769
    2.600000    2.290380    2.379794    5.649819
    2.700000    2.542957    2.557638    5.542070
    2.800000    2.499318    3.063807    4.597821
    2.900000    2.413370    3.249686    4.256629
    3.000000    2.547551    2.970439    4.067926
    3.100000    2.556880    3.088435    4.419519
    3.200000    2.685599    3.679848    5.028602
    3.300000    3.064838    4.405018    5.051810
    3.400000    2.944036    5.198038    4.474554
    3.500000    3.060870    5.438787    4.224446
    3.600000    3.253403    5.775755    4.251267
    3.700000    3.364584    6.447946    4.599281
    3.800000    3.555095    6.844749    5.339883
    3.900000    3.860358    7.371062    6.054355
    4.000000    4.271902    8.160132    6.445356
    4.100000    4.493143    9.174346    6.824848
    4.200000    4.610148    9.645630    7.652495
    4.300000    5.040445    9.801367    8.759085
    4.400000    5.608367   10.250740    8.946762
    4.500000    5.864876   10.463212    8.737264
    4.600000    5.936605   10.863407    8.650804
    4.700000    5.923767   11.597223    8.486288
    4.800000    5.974350   11.512716    8.244830
```

### At 300 K, pattern 2, reversed

The least gap on the mesh is 0.9951 eV. VASP printed these diagonal components:

```
  frequency dependent IMAGINARY DIELECTRIC FUNCTION (independent particle, no local field effects) density-density
     E(ev)      X         Y         Z
    0.500000    0.000000    0.000000    0.000000
    0.600000    0.000000    0.000000    0.000000
    0.700000    0.000004    0.000026    0.000003
    0.800000    0.000666    0.003885    0.000509
    0.900000    0.019828    0.090052    0.016852
    1.000000    0.116456    0.493603    0.110460
    1.100000    0.173526    1.310472    0.172830
    1.200000    0.134691    3.051380    0.190723
    1.300000    0.153778    4.560676    0.473037
    1.400000    0.198369    3.293291    0.756518
    1.500000    0.317652    1.709909    1.053546
    1.600000    0.773822    1.524713    1.676734
    1.700000    1.014656    2.443915    2.154414
    1.800000    0.735993    2.889049    2.256076
    1.900000    0.540099    2.459061    2.175714
    2.000000    0.683288    2.415966    1.887202
    2.100000    1.063004    2.450931    2.361468
    2.200000    1.561419    2.401020    3.234806
    2.300000    2.021054    2.528558    4.344405
    2.400000    2.390042    2.525883    5.331927
    2.500000    2.683551    2.734172    6.049119
    2.600000    2.356650    3.073016    5.945386
    2.700000    2.394810    3.562779    4.904886
    2.800000    2.720405    3.850269    4.335779
    2.900000    2.964617    3.669333    4.456070
    3.000000    3.094001    3.372674    4.666647
    3.100000    2.985442    3.299798    4.809803
    3.200000    2.905800    3.395180    4.682287
    3.300000    2.884981    3.760492    4.464920
    3.400000    3.142403    4.313835    4.398129
    3.500000    3.500554    5.139090    4.664776
    3.600000    3.633883    6.130414    5.107122
    3.700000    3.759785    7.226287    5.424849
    3.800000    4.011338    8.439645    5.820076
    3.900000    4.284574    9.043425    6.260462
    4.000000    4.561052    9.156677    7.276583
    4.100000    4.776260    9.311564    8.034131
    4.200000    5.122556    9.830341    8.130291
    4.300000    5.524498   10.567278    8.223864
    4.400000    6.091890   10.739151    8.245583
    4.500000    6.297998   10.648080    8.130966
    4.600000    6.179937   10.486554    7.807922
    4.700000    6.087116   10.522817    7.866727
    4.800000    5.798234   10.681495    7.526687
```

### The onset and the weight

VASP's data file has the same curves more finely. Averaged over the three directions, over steps of 0.02 eV, and over each pair of arrangements, they are:

```
E (eV), at rest, pattern 1, pattern 2
0.64 0.0000 0.0001 0.0000
0.66 0.0000 0.0003 0.0000
0.68 0.0000 0.0006 0.0000
0.70 0.0000 0.0013 0.0000
0.72 0.0000 0.0024 0.0001
0.74 0.0000 0.0042 0.0002
0.76 0.0000 0.0068 0.0006
0.78 0.0000 0.0103 0.0012
0.80 0.0000 0.0150 0.0025
0.82 0.0001 0.0208 0.0046
0.84 0.0003 0.0283 0.0082
0.86 0.0007 0.0385 0.0138
0.88 0.0016 0.0535 0.0222
0.90 0.0035 0.0758 0.0342
0.92 0.0074 0.1082 0.0512
0.94 0.0146 0.1531 0.0747
0.96 0.0270 0.2109 0.1070
0.98 0.0472 0.2798 0.1509
1.00 0.0779 0.3557 0.2102
1.02 0.1214 0.4335 0.2886
1.04 0.1788 0.5087 0.3891
1.06 0.2497 0.5796 0.5122
1.08 0.3312 0.6478 0.6553
1.10 0.4191 0.7176 0.8117
1.12 0.5090 0.7944 0.9716
1.14 0.5985 0.8821 1.1244
1.16 0.6885 0.9809 1.2610
1.18 0.7837 1.0867 1.3757
1.20 0.8910 1.1912 1.4667
1.22 1.0156 1.2844 1.5349
1.24 1.1558 1.3567 1.5814
1.26 1.3007 1.4008 1.6060
1.28 1.4296 1.4127 1.6066
1.30 1.5171 1.3916 1.5812
1.32 1.5401 1.3391 1.5289
1.34 1.4860 1.2605 1.4526
1.36 1.3581 1.1643 1.3584
1.38 1.1750 1.0623 1.2550
1.40 0.9664 0.9687 1.1526
1.42 0.7645 0.8971 1.0618
1.44 0.5974 0.8581 0.9924
1.46 0.4829 0.8580 0.9531
1.48 0.4282 0.8981 0.9499
1.50 0.4308 0.9757 0.9849
1.52 0.4827 1.0847 1.0550
1.54 0.5733 1.2166 1.1525
1.56 0.6926 1.3603 1.2660
1.58 0.8329 1.5031 1.3838
1.60 0.9886 1.6325 1.4954
1.62 1.1552 1.7380 1.5940
1.64 1.3286 1.8135 1.6761
1.66 1.5032 1.8584 1.7415
1.68 1.6717 1.8764 1.7914
1.70 1.8256 1.8741 1.8274
1.72 1.9560 1.8584 1.8508
1.74 2.0547 1.8352 1.8628
1.76 2.1149 1.8083 1.8647
1.78 2.1322 1.7799 1.8584
1.80 2.1051 1.7514 1.8465
1.82 2.0367 1.7248 1.8317
1.84 1.9345 1.7026 1.8169
1.86 1.8108 1.6881 1.8039
1.88 1.6801 1.6844 1.7944
1.90 1.5573 1.6935 1.7893
1.92 1.4538 1.7157 1.7891
1.94 1.3762 1.7498 1.7936
1.96 1.3257 1.7937 1.8021
1.98 1.2992 1.8453 1.8134
2.00 1.2915 1.9031 1.8271
2.02 1.2976 1.9660 1.8437
2.04 1.3145 2.0327 1.8652
2.06 1.3418 2.1008 1.8944
2.08 1.3811 2.1668 1.9344
2.10 1.4343 2.2267 1.9874
2.12 1.5023 2.2777 2.0542
2.14 1.5844 2.3190 2.1336
2.16 1.6777 2.3534 2.2228
2.18 1.7788 2.3863 2.3179
2.20 1.8850 2.4241 2.4147
2.22 1.9958 2.4724 2.5096
2.24 2.1134 2.5345 2.6000
2.26 2.2409 2.6115 2.6851
2.28 2.3808 2.7019 2.7653
2.30 2.5319 2.8033 2.8413
2.32 2.6883 2.9121 2.9139
2.34 2.8401 3.0245 2.9834
2.36 2.9760 3.1366 3.0495
2.38 3.0867 3.2449 3.1121
2.40 3.1675 3.3469 3.1715
2.42 3.2195 3.4411 3.2285
2.44 3.2489 3.5272 3.2836
2.46 3.2646 3.6047 3.3373
2.48 3.2764 3.6719 3.3893
2.50 3.2926 3.7255 3.4392
2.52 3.3187 3.7612 3.4863
2.54 3.3573 3.7751 3.5293
2.56 3.4073 3.7657 3.5664
2.58 3.4655 3.7355 3.5957
2.60 3.5266 3.6910 3.6152
2.62 3.5845 3.6412 3.6241
2.64 3.6330 3.5955 3.6232
2.66 3.6666 3.5610 3.6145
2.68 3.6809 3.5410 3.6007
2.70 3.6743 3.5344 3.5842
2.72 3.6485 3.5369 3.5668
2.74 3.6083 3.5429 3.5497
2.76 3.5611 3.5472 3.5340
2.78 3.5148 3.5466 3.5208
2.80 3.4750 3.5397 3.5115
2.82 3.4439 3.5272 3.5067
2.84 3.4197 3.5101 3.5057
2.86 3.3968 3.4899 3.5064
2.88 3.3680 3.4683 3.5058
2.90 3.3261 3.4473 3.5013
2.92 3.2667 3.4295 3.4920
2.94 3.1896 3.4174 3.4794
2.96 3.0993 3.4129 3.4665
2.98 3.0052 3.4165 3.4570
3.00 2.9204 3.4275 3.4537
3.02 2.8592 3.4443 3.4575
3.04 2.8343 3.4650 3.4680
3.06 2.8544 3.4888 3.4837
3.08 2.9207 3.5157 3.5034
3.10 3.0263 3.5466 3.5269
3.12 3.1566 3.5827 3.5551
3.14 3.2918 3.6239 3.5893
3.16 3.4115 3.6692 3.6304
3.18 3.4995 3.7163 3.6779
3.20 3.5482 3.7625 3.7296
3.22 3.5612 3.8053 3.7820
3.24 3.5512 3.8435 3.8312
3.26 3.5364 3.8769 3.8741
3.28 3.5335 3.9066 3.9096
3.30 3.5523 3.9340 3.9384
3.32 3.5920 3.9612 3.9631
3.34 3.6424 3.9898 3.9870
3.36 3.6882 4.0216 4.0129
3.38 3.7149 4.0577 4.0432
3.40 3.7142 4.0991 4.0789
3.42 3.6859 4.1465 4.1203
3.44 3.6373 4.1998 4.1675
3.46 3.5795 4.2580 4.2198
3.48 3.5239 4.3198 4.2769
3.50 3.4802 4.3838 4.3383
3.52 3.4546 4.4488 4.4035
3.54 3.4509 4.5145 4.4720
3.56 3.4709 4.5815 4.5430
3.58 3.5154 4.6514 4.6164
3.60 3.5837 4.7259 4.6922
3.62 3.6741 4.8065 4.7710
3.64 3.7837 4.8936 4.8540
3.66 3.9092 4.9858 4.9425
3.68 4.0476 5.0805 5.0370
3.70 4.1972 5.1740 5.1374
3.72 4.3573 5.2631 5.2425
3.74 4.5273 5.3459 5.3503
3.76 4.7046 5.4221 5.4584
3.78 4.8835 5.4932 5.5648
3.80 5.0552 5.5612 5.6682
3.82 5.2093 5.6281 5.7682
3.84 5.3370 5.6952 5.8649
3.86 5.4343 5.7630 5.9592
3.88 5.5034 5.8317 6.0523
3.90 5.5518 5.9017 6.1458
3.92 5.5898 5.9737 6.2411
3.94 5.6259 6.0485 6.3392
3.96 5.6647 6.1265 6.4400
3.98 5.7054 6.2072 6.5426
4.00 5.7444 6.2897 6.6452
4.02 5.7785 6.3728 6.7457
4.04 5.8085 6.4560 6.8423
4.06 5.8412 6.5395 6.9340
4.08 5.8878 6.6244 7.0205
4.10 5.9602 6.7120 7.1021
4.12 6.0663 6.8034 7.1802
4.14 6.2067 6.8995 7.2565
4.16 6.3749 7.0004 7.3334
4.18 6.5602 7.1056 7.4135
4.20 6.7524 7.2143 7.4990
4.22 6.9460 7.3253 7.5909
4.24 7.1422 7.4373 7.6885
4.26 7.3473 7.5495 7.7894
4.28 7.5686 7.6616 7.8898
4.30 7.8097 7.7734 7.9856
4.32 8.0660 7.8845 8.0733
4.34 8.3237 7.9936 8.1506
4.36 8.5630 8.0979 8.2164
4.38 8.7635 8.1940 8.2705
4.40 8.9107 8.2783 8.3130
4.42 9.0010 8.3479 8.3440
4.44 9.0425 8.4019 8.3634
4.46 9.0517 8.4412 8.3711
4.48 9.0478 8.4680 8.3681
4.50 9.0466 8.4850 8.3568
4.52 9.0562 8.4940 8.3411
4.54 9.0766 8.4961 8.3258
4.56 9.1016 8.4912 8.3156
4.58 9.1231 8.4794 8.3138
4.60 9.1341 8.4607 8.3214
4.62 9.1308 8.4361 8.3373
4.64 9.1128 8.4077 8.3586
4.66 9.0807 8.3780 8.3810
4.68 9.0354 8.3502 8.4005
4.70 8.9763 8.3269 8.4134
4.72 8.9015 8.3102 8.4163
4.74 8.8097 8.3000 8.4067
4.76 8.7018 8.2950 8.3827
4.78 8.5820 8.2919 8.3432
```

Each is summed from zero, a row standing for 0.01 eV on either side, and the table gives the photon energy by which the area reaches each value. Areas are used since the mesh leaves spikes in the curve itself.

| Area under ε₂ from zero (eV) | Reached at rest by (eV) | At 300 K, pattern 1 (eV) | At 300 K, pattern 2 (eV) | Shift (meV) |
| --- | --- | --- | --- | --- |
| 0.01 | 1.052 | 0.947 | 0.993 | −82 ± 23 |
| 0.03 | 1.111 | 1.016 | 1.055 | −76 ± 19 |
| 0.1 | 1.211 | 1.129 | 1.142 | −76 ± 6 |
| 0.3 | 1.359 | 1.295 | 1.279 | −72 ± 8 |
| 1 | 1.897 | 1.795 | 1.773 | −113 ± 11 |
| 3 | 2.707 | 2.575 | 2.581 | −129 ± 3 |

The area in each window, in eV, shows how the motion changes the absorption there.

| Window (eV) | At rest | At 300 K |
| --- | --- | --- |
| 0.5 to 1.0 | 0.0028 | 0.0176 ± 0.0061 |
| 1.0 to 1.5 | 0.4049 | 0.5271 ± 0.0343 |
| 1.5 to 2.0 | 0.7351 | 0.8393 ± 0.0012 |
| 2.0 to 2.5 | 1.1304 | 1.3327 ± 0.0293 |
| 2.5 to 3.0 | 1.7149 | 1.7740 ± 0.0062 |
| 3.0 to 3.5 | 1.7023 | 1.9186 ± 0.0042 |
| 3.5 to 4.0 | 2.2970 | 2.6906 ± 0.0214 |
| 4.0 to 4.5 | 3.6843 | 3.7921 ± 0.0527 |

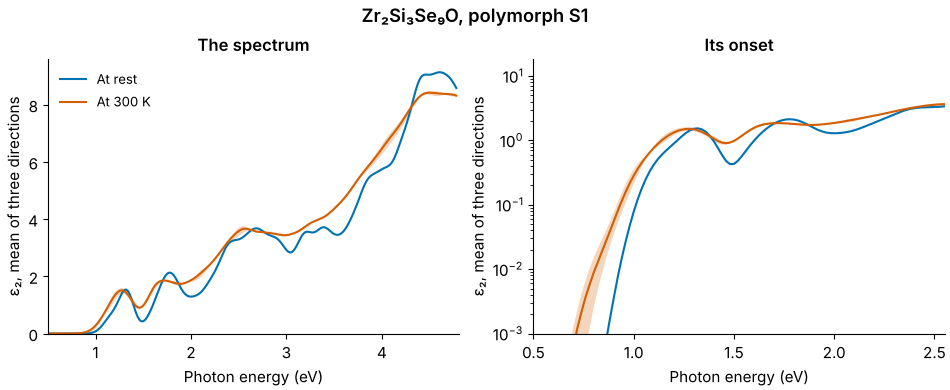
The imaginary part of the permittivity in a supercell of 90 atoms, at rest and displaced as at 300 K, on a linear and a logarithmic scale. The shading spans the two pairs of arrangements. Both curves have the same Gaussian smearing of 0.1 eV.

### Limits

The mesh's least gap at rest is 1.06 eV, against 0.62 eV at the wave vectors where the gap's shift is followed. A mesh this coarse can leave false peaks in either curve, and no finer one was tried.

The smallest areas can follow the smearing's tail and each arrangement's outermost levels, whose least gaps on the mesh are 0.86, 1.03, 0.93 and 1.00 eV. Those depend on the supercell's size, so these shifts aren't the gap's.

Electrons and holes don't interact, the gap is that of r²SCAN+rVV10, and spin–orbit coupling, thermal expansion and polar waves longer than the supercell are left out.

The bars are half the difference between two pairs of arrangements, and at least one in the last digit. They cover sampling alone, and two pairs can agree by chance.

The displacements are those of PET-MAD's harmonic phonons, and DFT's restoring work on them is 1.08 times the harmonic one.

### Wall time and hardware

VASP, r²SCAN+rVV10, self-consistent density and optical spectrum of a supercell of 90 atoms: a median of 44 min of wall time each (21 to 67 over 5 runs, to the nearest minute), on 60 virtual x86-64 CPUs of shared hosts, with one rank on each or on every other one
